# Bound pairs of defects: KGdAl8O14, polymorph F1

The nominal charges in KGdAl8O14 are K +1, Gd +3, Al +3 and O -2.

Defects of opposite charge attract, and two antisites that undo each other can sit side by side. So the cheapest neutral exchanges or pairs of vacancies were put in one cell and relaxed, the first on its chosen site and the second on the nearest site of its kind. A vacancy near its own interstitial wasn't tried. Such a pair may heal, but where it doesn't it can be much cheaper than the two apart. Such a cell is neutral, but its dipole still meets its images. That is taken away as for two point charges, of the size that the two have when apart, in the static permittivity, and half of it joins the error bar, taken at their nominal charges if those are larger.

The supercell of 96 atoms, the settings of VASP's r²SCAN+rVV10+U, the formation energy and the crystal's chemical potentials are those of the native point defects. There the perfect cell's energy was −1037.3774 eV, and the band edges gave E_v = 3.011 eV and a gap of 4.78 eV.

## The Gd-on-K antisite with the K-on-Gd antisite

The two sites are 4.74 Å apart in the perfect crystal. VASP printed this energy after each step of the relaxation, in eV, and then these last iterations.

```
   1 F= -.10317395E+04 E0= -.10317395E+04  d E =-.809223E-79  mag=    28.0000
   1 F= -.10358134E+04 E0= -.10358134E+04  d E =-.103581E+04  mag=    28.0000
   2 F= -.10367512E+04 E0= -.10367512E+04  d E =-.103675E+04  mag=    28.0000
   3 F= -.10362363E+04 E0= -.10362363E+04  d E =-.103624E+04  mag=    28.0000
   4 F= -.10369820E+04 E0= -.10369820E+04  d E =-.103698E+04  mag=    28.0000
   5 F= -.10369253E+04 E0= -.10369253E+04  d E =-.103693E+04  mag=    28.0000
   6 F= -.10370867E+04 E0= -.10370867E+04  d E =-.103709E+04  mag=    28.0000
   7 F= -.10370133E+04 E0= -.10370133E+04  d E =-.103701E+04  mag=    28.0000
   8 F= -.10371172E+04 E0= -.10371172E+04  d E =-.103712E+04  mag=    28.0000
   9 F= -.10370793E+04 E0= -.10370793E+04  d E =-.103708E+04  mag=    28.0000
  10 F= -.10371364E+04 E0= -.10371364E+04  d E =-.103714E+04  mag=    28.0000
  11 F= -.10371083E+04 E0= -.10371083E+04  d E =-.103711E+04  mag=    28.0000
  12 F= -.10371561E+04 E0= -.10371561E+04  d E =-.103716E+04  mag=    28.0000
  13 F= -.10371373E+04 E0= -.10371373E+04  d E =-.103714E+04  mag=    28.0000
  14 F= -.10371583E+04 E0= -.10371583E+04  d E =-.103716E+04  mag=    28.0000
  15 F= -.10371464E+04 E0= -.10371464E+04  d E =-.103715E+04  mag=    28.0000
  16 F= -.10371644E+04 E0= -.10371644E+04  d E =-.103716E+04  mag=    28.0000
  17 F= -.10371515E+04 E0= -.10371515E+04  d E =-.103715E+04  mag=    28.0000
  18 F= -.10371613E+04 E0= -.10371613E+04  d E =-.103716E+04  mag=    28.0000
  19 F= -.10371390E+04 E0= -.10371390E+04  d E =-.103714E+04  mag=    28.0000
  20 F= -.10371638E+04 E0= -.10371638E+04  d E =-.103716E+04  mag=    28.0000
  21 F= -.10371498E+04 E0= -.10371498E+04  d E =-.103715E+04  mag=    28.0000
  22 F= -.10371651E+04 E0= -.10371651E+04  d E =-.103717E+04  mag=    28.0000
  23 F= -.10371572E+04 E0= -.10371572E+04  d E =-.103716E+04  mag=    28.0000
   1 F= -.10371614E+04 E0= -.10371614E+04  d E =-.182922E-17  mag=    28.0000

       N       E                     dE             d eps       ncg     rms          rms(c)
DAV:   1    -0.103716134890E+04   -0.10372E+04   -0.29300E-04   768   0.837E-02    0.363E-02
DAV:   2    -0.103716135750E+04   -0.85928E-05   -0.86531E-05   680   0.574E-02    0.524E-02
DAV:   3    -0.103716136297E+04   -0.54704E-05   -0.55736E-05   656   0.452E-02
   1 F= -.10371614E+04 E0= -.10371614E+04  d E =-.182922E-17  mag=    28.0000

  free  energy   TOTEN  =     -1037.16136297 eV
  energy  without entropy=    -1037.16136297  energy(sigma->0) =    -1037.16136297
```

With the other k-point the same atoms gave this.

```
   1 F= -.10371858E+04 E0= -.10371858E+04  d E =-.126527E-24  mag=    28.0000
```

Among the native defects, the two relaxed states gave these values.

| State | E_defect − E_perfect (eV) | Far atoms' constant (V) | E_corr (eV) | E_f against the pure elements, at E_F = 0 (eV) |
|---|---|---|---|---|
| Gd-on-K antisite at +2 | −48.210 | −0.114 | 0.834 | −6.66 |
| K-on-Gd antisite at −2 | 48.042 | 0.118 | 0.843 | 8.17 |

The pair's cell lies −1037.1614 − (−1037.3774) = 0.216 eV from the perfect one, and its largest force ended at 0.300 eV/Å. The relaxation and the second sampling of k took 92 min of wall time on 16 CPU cores. Far apart the two are cheapest at charges +2 and −2, where they cost (−48.210) + (0.834) + (48.042) + (0.843) = 1.509 eV, counting each one's difference and its correction. Two such point charges attract by 1.049 eV among their images and by 0.760 eV alone, so +0.289 eV is added to the pair's cell. Their binding energy is 1.509 − (0.505) = 1.00 ± 0.27 eV, where a positive value means that they attract. The error bar covers the k-points, the corrections and the three relaxations, and leaves out strain between images and the functional. An exchange adds and removes nothing, so the pair costs 0.51 eV under any conditions.

## The Al-on-K antisite with the K-on-Al antisite

The two sites are 3.27 Å apart in the perfect crystal. VASP printed this energy after each step of the relaxation, in eV, and then these last iterations.

```
   1 F= -.10091328E+04 E0= -.10091328E+04  d E =-.992636E-08  mag=    28.0000
   1 F= -.10184563E+04 E0= -.10184563E+04  d E =-.101846E+04  mag=    28.0991
   2 F= -.10218265E+04 E0= -.10218265E+04  d E =-.102183E+04  mag=    27.9861
   3 F= -.10236960E+04 E0= -.10236960E+04  d E =-.102370E+04  mag=    28.0010
   4 F= -.10246066E+04 E0= -.10246063E+04  d E =-.102461E+04  mag=    27.9991
   5 F= -.10256008E+04 E0= -.10256008E+04  d E =-.102560E+04  mag=    28.0001
   6 F= -.10257592E+04 E0= -.10257586E+04  d E =-.102576E+04  mag=    28.0000
   7 F= -.10265321E+04 E0= -.10265306E+04  d E =-.102653E+04  mag=    28.0000
   8 F= -.10273963E+04 E0= -.10273963E+04  d E =-.102740E+04  mag=    27.9999
   9 F= -.10278263E+04 E0= -.10278263E+04  d E =-.102783E+04  mag=    28.0000
  10 F= -.10282791E+04 E0= -.10282791E+04  d E =-.102828E+04  mag=    28.0000
  11 F= -.10285087E+04 E0= -.10285087E+04  d E =-.102851E+04  mag=    28.0000
  12 F= -.10282907E+04 E0= -.10282907E+04  d E =-.102829E+04  mag=    28.0000
  13 F= -.10287705E+04 E0= -.10287705E+04  d E =-.102877E+04  mag=    28.0000
  14 F= -.10286601E+04 E0= -.10286601E+04  d E =-.102866E+04  mag=    28.0000
  15 F= -.10289083E+04 E0= -.10289083E+04  d E =-.102891E+04  mag=    28.0000
  16 F= -.10287620E+04 E0= -.10287620E+04  d E =-.102876E+04  mag=    28.0000
  17 F= -.10289655E+04 E0= -.10289655E+04  d E =-.102897E+04  mag=    28.0000
  18 F= -.10289389E+04 E0= -.10289389E+04  d E =-.102894E+04  mag=    28.0000
  19 F= -.10290026E+04 E0= -.10290026E+04  d E =-.102900E+04  mag=    28.0000
  20 F= -.10290069E+04 E0= -.10290069E+04  d E =-.102901E+04  mag=    28.0000
  21 F= -.10290212E+04 E0= -.10290212E+04  d E =-.102902E+04  mag=    28.0000
  22 F= -.10289866E+04 E0= -.10289866E+04  d E =-.102899E+04  mag=    28.0000
  23 F= -.10290285E+04 E0= -.10290285E+04  d E =-.102903E+04  mag=    28.0000
  24 F= -.10290289E+04 E0= -.10290289E+04  d E =-.102903E+04  mag=    28.0000
  25 F= -.10290325E+04 E0= -.10290325E+04  d E =-.102903E+04  mag=    28.0000
  26 F= -.10290284E+04 E0= -.10290284E+04  d E =-.102903E+04  mag=    28.0000
  27 F= -.10290369E+04 E0= -.10290369E+04  d E =-.102904E+04  mag=    28.0000
  28 F= -.10290272E+04 E0= -.10290272E+04  d E =-.102903E+04  mag=    28.0000
  29 F= -.10290366E+04 E0= -.10290366E+04  d E =-.102904E+04  mag=    28.0000
  30 F= -.10290237E+04 E0= -.10290237E+04  d E =-.102902E+04  mag=    28.0000
  31 F= -.10290378E+04 E0= -.10290378E+04  d E =-.102904E+04  mag=    28.0000
  32 F= -.10289803E+04 E0= -.10289803E+04  d E =-.102898E+04  mag=    28.0000
   1 F= -.10290375E+04 E0= -.10290375E+04  d E =-.419110E-53  mag=    28.0000

       N       E                     dE             d eps       ncg     rms          rms(c)
DAV:   1    -0.102903739555E+04   -0.10290E+04   -0.27306E-03   856   0.312E-01    0.185E-01
DAV:   2    -0.102903748088E+04   -0.85334E-04   -0.86232E-04   752   0.189E-01    0.200E-01
DAV:   3    -0.102903753748E+04   -0.56593E-04   -0.56665E-04   680   0.152E-01
   1 F= -.10290375E+04 E0= -.10290375E+04  d E =-.419110E-53  mag=    28.0000

  free  energy   TOTEN  =     -1029.03753748 eV
  energy  without entropy=    -1029.03753748  energy(sigma->0) =    -1029.03753748
```

With the other k-point the same atoms gave this.

```
   1 F= -.10290647E+04 E0= -.10290647E+04  d E =-.205567E-17  mag=    28.0000
```

Among the native defects, the two relaxed states gave these values.

| State | E_defect − E_perfect (eV) | Far atoms' constant (V) | E_corr (eV) | E_f against the pure elements, at E_F = 0 (eV) |
|---|---|---|---|---|
| Al-on-K antisite at +2 | −10.214 | −0.107 | 0.821 | −2.41 |
| K-on-Al antisite at −2 | 18.272 | 0.093 | 0.793 | 12.08 |

The pair's cell lies −1029.0375 − (−1037.3774) = 8.340 eV from the perfect one, and its largest force ended at 0.169 eV/Å. The relaxation and the second sampling of k took 132 min of wall time on 16 CPU cores. Far apart the two are cheapest at charges +2 and −2, where they cost (−10.214) + (0.821) + (18.272) + (0.793) = 9.672 eV, counting each one's difference and its correction. Two such point charges attract by 1.450 eV among their images and by 1.347 eV alone, so +0.103 eV is added to the pair's cell. Their binding energy is 9.672 − (8.443) = 1.23 ± 0.47 eV, where a positive value means that they attract. The error bar covers the k-points, the corrections and the three relaxations, and leaves out strain between images and the functional. An exchange adds and removes nothing, so the pair costs 8.44 eV under any conditions.

At the undoped crystal's Fermi level at 600 K a lone defect can take another charge. In their lowest charges there, the two cost 9.32 eV when O-rich and 8.75 eV when O-poor, so against those the neutral pair is bound by 0.88 and 0.30 eV. A charged pair wasn't tried, and could bind more.

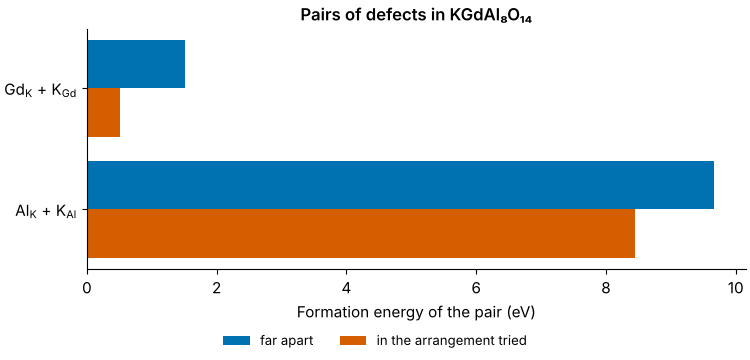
Each neutral pair's formation energy with its two defects far apart, and with the second on the nearest site of its kind to the first one's chosen site, which needn't be the closest pair in the crystal. The difference is their binding energy. A subscript is the site.

One arrangement of each pair was tried: the first defect on its chosen site, and the second on the nearest to that, which needn't be its own best. Another may bind more strongly.
